# Thermoelectric transport: FrMnCl3, polymorph S46

The bands are VASP's, in r²SCAN, with a Hubbard U where the polymorph has one.

The nominal charges in FrMnCl3 are Fr +1, Mn +2 and Cl -1.

## Thermoelectric transport in FrMnCl3 (S46)

The values are those of state S46, which stands for the polymorph. The bands, and any rates of scattering, are those of the calculation of the carriers.

### From the bands alone

The Seebeck coefficient S is the mean entropy that a carrier takes with it, over its charge. It depends on how the time between collisions changes with energy, and not on its size, so with few carriers, all of one kind, the bands nearly settle it. Rigid bands are filled to each doping. Two simple models show how much it hangs on the scattering: one time for all carriers, and a rate in proportion to the density of states, as sound waves give. σ/τ is the conductivity for each second of that one time. A mean S is tr(σS)/tr σ, in which each direction counts by its conductivity, so off-diagonal terms can put it outside the three entries shown. The second model's rate can turn the sign of S, which is that model's doing and no prediction. Where heat excites about as many carriers as the doping gives, electrons and holes cancel in S, which then hangs on the gap and on the ratio of their times.

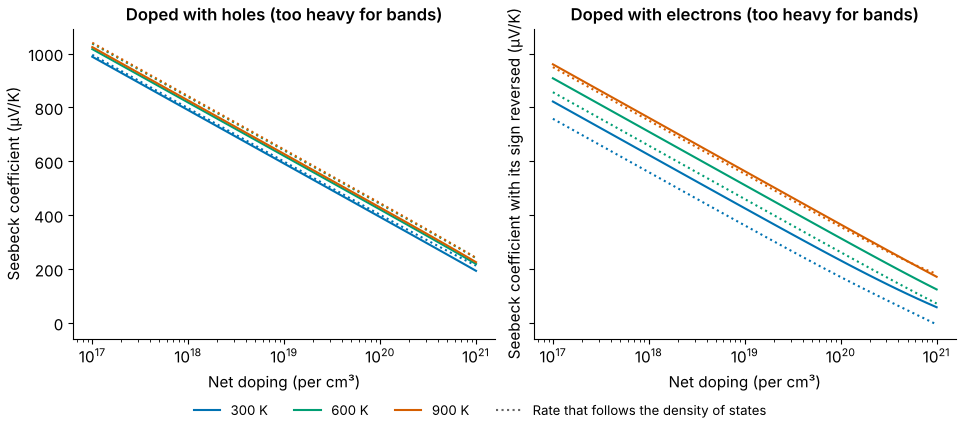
The Seebeck coefficient of FrMnCl3 (S46) from its bands alone, for grains side by side. Solid lines give every carrier the same time between collisions, and dotted ones a rate of scattering in proportion to the density of states. Where the carriers are too heavy for bands, the values are only formal.

With holes, which are too heavy for band transport, so that these are formal values, BoltzTraP2's sums give the following, with S in μV/K:

| T (K) | Net doping per cm³ | Fermi level into the band (eV) | S xx | S yy | S zz | Mean S | Mean S in the second model | σ/τ (S/(m s)) |
| --- | --- | --- | --- | --- | --- | --- | --- | --- |
| 300 | 10¹⁷ | −0.249 | +985 | +973 | +976 | +988 | +996 | 2.26×10¹⁴ |
| 300 | 3×10¹⁷ | −0.220 | +891 | +878 | +881 | +894 | +901 | 6.77×10¹⁴ |
| 300 | 10¹⁸ | −0.189 | +787 | +774 | +777 | +790 | +797 | 2.26×10¹⁵ |
| 300 | 3×10¹⁸ | −0.161 | +692 | +680 | +683 | +695 | +703 | 6.77×10¹⁵ |
| 300 | 10¹⁹ | −0.130 | +589 | +576 | +579 | +592 | +599 | 2.25×10¹⁶ |
| 300 | 3×10¹⁹ | −0.101 | +494 | +481 | +484 | +497 | +505 | 6.75×10¹⁶ |
| 300 | 10²⁰ | −0.070 | +390 | +377 | +380 | +393 | +402 | 2.24×10¹⁷ |
| 300 | 3×10²⁰ | −0.040 | +295 | +282 | +285 | +298 | +310 | 6.62×10¹⁷ |
| 300 | 10²¹ | −0.004 | +191 | +177 | +179 | +193 | +213 | 2.10×10¹⁸ |
| 600 | 10¹⁷ | −0.535 | +1015 | +1012 | +1013 | +1017 | +1037 | 1.70×10¹⁴ |
| 600 | 3×10¹⁷ | −0.479 | +920 | +917 | +918 | +922 | +943 | 5.11×10¹⁴ |
| 600 | 10¹⁸ | −0.416 | +816 | +813 | +815 | +818 | +839 | 1.70×10¹⁵ |
| 600 | 3×10¹⁸ | −0.360 | +722 | +719 | +720 | +724 | +744 | 5.11×10¹⁵ |
| 600 | 10¹⁹ | −0.297 | +618 | +615 | +616 | +620 | +640 | 1.70×10¹⁶ |
| 600 | 3×10¹⁹ | −0.240 | +523 | +520 | +522 | +525 | +546 | 5.10×10¹⁶ |
| 600 | 10²⁰ | −0.177 | +419 | +416 | +418 | +421 | +442 | 1.69×10¹⁷ |
| 600 | 3×10²⁰ | −0.119 | +324 | +321 | +322 | +326 | +347 | 5.03×10¹⁷ |
| 600 | 10²¹ | −0.051 | +217 | +216 | +217 | +219 | +241 | 1.62×10¹⁸ |
| 900 | 10¹⁷ | −0.830 | +1022 | +1027 | +1028 | +1024 | +1040 | 1.37×10¹⁴ |
| 900 | 3×10¹⁷ | −0.745 | +928 | +932 | +933 | +930 | +946 | 4.10×10¹⁴ |
| 900 | 10¹⁸ | −0.652 | +824 | +828 | +829 | +826 | +842 | 1.37×10¹⁵ |
| 900 | 3×10¹⁸ | −0.566 | +729 | +734 | +735 | +731 | +747 | 4.10×10¹⁵ |
| 900 | 10¹⁹ | −0.473 | +625 | +630 | +631 | +627 | +644 | 1.37×10¹⁶ |
| 900 | 3×10¹⁹ | −0.387 | +531 | +535 | +536 | +533 | +549 | 4.09×10¹⁶ |
| 900 | 10²⁰ | −0.293 | +427 | +431 | +432 | +429 | +445 | 1.36×10¹⁷ |
| 900 | 3×10²⁰ | −0.206 | +331 | +336 | +337 | +333 | +349 | 4.04×10¹⁷ |
| 900 | 10²¹ | −0.106 | +224 | +230 | +231 | +226 | +242 | 1.30×10¹⁸ |

With four different tenths of the k-points left out of the fit, the mean S at 300 K and 10¹⁹ holes per cm³ is +591.5, +591.2, +590.2 and +591.0.

With electrons, which are too heavy for band transport, so that these are formal values, BoltzTraP2's sums give the following, with S in μV/K:

| T (K) | Net doping per cm³ | Fermi level into the band (eV) | S xx | S yy | S zz | Mean S | Mean S in the second model | σ/τ (S/(m s)) |
| --- | --- | --- | --- | --- | --- | --- | --- | --- |
| 300 | 10¹⁷ | −0.190 | −826 | −820 | −820 | −822 | −758 | 6.38×10¹⁴ |
| 300 | 3×10¹⁷ | −0.161 | −732 | −725 | −726 | −727 | −663 | 1.91×10¹⁵ |
| 300 | 10¹⁸ | −0.130 | −628 | −622 | −622 | −624 | −560 | 6.37×10¹⁵ |
| 300 | 3×10¹⁸ | −0.102 | −533 | −527 | −527 | −529 | −465 | 1.91×10¹⁶ |
| 300 | 10¹⁹ | −0.070 | −430 | −424 | −424 | −426 | −362 | 6.33×10¹⁶ |
| 300 | 3×10¹⁹ | −0.041 | −337 | −330 | −330 | −332 | −269 | 1.87×10¹⁷ |
| 300 | 10²⁰ | −0.007 | −237 | −229 | −229 | −232 | −170 | 5.94×10¹⁷ |
| 300 | 3×10²⁰ | +0.029 | −152 | −141 | −141 | −145 | −85 | 1.55×10¹⁸ |
| 300 | 10²¹ | +0.079 | −69 | −51 | −52 | −58 | +6 | 3.35×10¹⁸ |
| 600 | 10¹⁷ | −0.457 | −914 | −906 | −906 | −908 | −857 | 2.78×10¹⁴ |
| 600 | 3×10¹⁷ | −0.400 | −819 | −811 | −811 | −814 | −762 | 8.33×10¹⁴ |
| 600 | 10¹⁸ | −0.338 | −715 | −707 | −707 | −710 | −658 | 2.78×10¹⁵ |
| 600 | 3×10¹⁸ | −0.281 | −621 | −613 | −613 | −615 | −564 | 8.32×10¹⁵ |
| 600 | 10¹⁹ | −0.218 | −517 | −509 | −509 | −512 | −460 | 2.76×10¹⁶ |
| 600 | 3×10¹⁹ | −0.161 | −422 | −414 | −415 | −417 | −366 | 8.22×10¹⁶ |
| 600 | 10²⁰ | −0.098 | −319 | −311 | −312 | −314 | −263 | 2.66×10¹⁷ |
| 600 | 3×10²⁰ | −0.038 | −227 | −219 | −219 | −222 | −170 | 7.37×10¹⁷ |
| 600 | 10²¹ | +0.034 | −129 | −122 | −122 | −124 | −72 | 1.90×10¹⁸ |
| 900 | 10¹⁷ | −0.751 | −963 | −959 | −959 | −960 | −950 | 1.51×10¹⁴ |
| 900 | 3×10¹⁷ | −0.665 | −868 | −864 | −865 | −866 | −855 | 4.53×10¹⁴ |
| 900 | 10¹⁸ | −0.572 | −764 | −761 | −761 | −762 | −751 | 1.51×10¹⁵ |
| 900 | 3×10¹⁸ | −0.487 | −670 | −666 | −666 | −667 | −657 | 4.53×10¹⁵ |
| 900 | 10¹⁹ | −0.393 | −566 | −562 | −563 | −563 | −553 | 1.51×10¹⁶ |
| 900 | 3×10¹⁹ | −0.308 | −471 | −468 | −468 | −469 | −459 | 4.50×10¹⁶ |
| 900 | 10²⁰ | −0.214 | −368 | −364 | −365 | −366 | −357 | 1.47×10¹⁷ |
| 900 | 3×10²⁰ | −0.126 | −274 | −271 | −271 | −272 | −267 | 4.21×10¹⁷ |
| 900 | 10²¹ | −0.026 | −173 | −171 | −171 | −171 | −182 | 1.20×10¹⁸ |

With four different tenths of the k-points left out of the fit, the mean S at 300 K and 10¹⁹ electrons per cm³ is −423.9, −424.8, −425.8 and −425.9.

### Limits

The error bar on a Seebeck coefficient from the bands alone is its largest change when a tenth of the k-points is left out of the fit. That covers the sampling alone, and not the functional or the model. U − J is 1.6 eV on Mn d, as fixed by matching HSE06's moment in this compound. The moments were started opposed, as in the lowest of the calculated orders that fit this cell, and the cell ended with 0.0 μB. That state is kept at every temperature. Any open shell's filling is the one in which the run settled, and wasn't compared with others. No power factor is given. Moments that heat has disordered would scatter the carriers and change their bands, which this calculation leaves out. The holes are so heavy that they may hop, and the Seebeck coefficient of a band then doesn't apply. The electrons are so heavy that they may hop, and the Seebeck coefficient of a band then doesn't apply. The bands are taken as rigid, and as they are at 0 K. Whether the crystal can be doped so far, or survives these temperatures, isn't decided here.
